# Local structure and the atoms' vibrations: NaCr3Cl8O, polymorph F1

The nominal charges in NaCr3Cl8O are Na +1, Cr +3, Cl -1 and O -2.

The phonons here are calculated in the learned interatomic potential that was used for the structure search.

Total scattering and X-ray absorption fine structure see distances between atoms, blurred by vibration. Neighbours tend to move together, so the blur is less than their separate motions would give. For two atoms joined by the unit vector d, the mean square relative displacement is σ² = d·U₁·d + d·U₂·d − 2⟨(d·u₁)(d·u₂)⟩, where U is an atom's own mean square displacement and the last term is summed over all the phonons with their phases.

Polymorph F1's values are those of ordering S1 (P-1, 26 atoms) alone. It stands for 100% of the weight at 300 K, which is its own and that of any other orderings that weren't calculated and are assigned to it. It is periodic, so disorder among the sites isn't included.

## Polymorph F1

The phonons are the learned potential's, from a supercell of 1846 atoms and a mesh of 12×12×4 wave vectors. Distances are those of its static structure, with no thermal expansion.

### Near contacts

Each row is a set of contacts that symmetry makes equal, in the first shell of its two elements. Two elements are listed if their shortest distance is within 1.25 times the larger of their nearest-neighbour distances. A shell ends at the widest gap in their distances that begins within 1.35 times the shortest. σ² is in Å². The last column is the share of the two atoms' separate motion at 300 K that their moving together removes.

| Pair | Length (Å) | In the primitive cell | σ² at 20 K | σ² at 100 K | σ² at 200 K | σ² at 300 K | σ² at 450 K | σ² at 600 K | Correlation |
| --- | --- | --- | --- | --- | --- | --- | --- | --- | --- |
| Na–O | 2.218 | 2 | 0.0049 | 0.0052 | 0.0066 | 0.0085 | 0.0116 | 0.0150 | 71% |
| Cl–O | 2.832 | 2 | 0.0038 | 0.0040 | 0.0048 | 0.0060 | 0.0081 | 0.0104 | 76% |
| Cl–O | 3.069 | 2 | 0.0053 | 0.0060 | 0.0082 | 0.0110 | 0.0155 | 0.0202 | 52% |
| Cl–O | 3.099 | 2 | 0.0053 | 0.0059 | 0.0081 | 0.0108 | 0.0153 | 0.0199 | 55% |
| Cl–O | 3.112 | 2 | 0.0046 | 0.0055 | 0.0078 | 0.0105 | 0.0148 | 0.0193 | 56% |
| Cl–O | 3.115 | 2 | 0.0056 | 0.0064 | 0.0089 | 0.0120 | 0.0170 | 0.0223 | 63% |
| Cl–O | 3.130 | 2 | 0.0048 | 0.0058 | 0.0083 | 0.0112 | 0.0159 | 0.0208 | 53% |
| Cl–O | 3.149 | 2 | 0.0056 | 0.0065 | 0.0091 | 0.0124 | 0.0176 | 0.0230 | 61% |
| Cr–O | 1.837 | 2 | 0.0022 | 0.0022 | 0.0023 | 0.0025 | 0.0030 | 0.0037 | 87% |
| Cr–O | 1.845 | 2 | 0.0023 | 0.0023 | 0.0024 | 0.0026 | 0.0031 | 0.0038 | 87% |
| Na–Cl | 2.848 | 2 | 0.0078 | 0.0107 | 0.0176 | 0.0252 | 0.0371 | 0.0491 | 37% |
| Na–Cl | 2.848 | 2 | 0.0081 | 0.0114 | 0.0190 | 0.0273 | 0.0401 | 0.0531 | 34% |
| Na–Cl | 2.849 | 2 | 0.0072 | 0.0098 | 0.0159 | 0.0227 | 0.0333 | 0.0440 | 36% |
| Na–Cl | 2.868 | 2 | 0.0072 | 0.0100 | 0.0163 | 0.0233 | 0.0342 | 0.0452 | 33% |
| Na–Cl | 3.028 | 2 | 0.0099 | 0.0152 | 0.0265 | 0.0385 | 0.0569 | 0.0756 | 21% |
| Na–Cl | 3.243 | 2 | 0.0106 | 0.0173 | 0.0306 | 0.0448 | 0.0664 | 0.0882 | 8% |
| Na–Cl | 3.407 | 2 | 0.0109 | 0.0179 | 0.0317 | 0.0464 | 0.0688 | 0.0913 | 7% |
| Cr–Cl | 2.320 | 2 | 0.0025 | 0.0025 | 0.0031 | 0.0039 | 0.0054 | 0.0069 | 83% |
| Cr–Cl | 2.327 | 2 | 0.0025 | 0.0026 | 0.0031 | 0.0040 | 0.0055 | 0.0071 | 82% |
| Cr–Cl | 2.331 | 2 | 0.0025 | 0.0026 | 0.0032 | 0.0040 | 0.0055 | 0.0071 | 81% |
| Cr–Cl | 2.333 | 2 | 0.0025 | 0.0026 | 0.0032 | 0.0040 | 0.0056 | 0.0072 | 82% |
| Cr–Cl | 2.354 | 2 | 0.0026 | 0.0028 | 0.0034 | 0.0044 | 0.0061 | 0.0080 | 81% |
| Cr–Cl | 2.354 | 2 | 0.0027 | 0.0028 | 0.0035 | 0.0046 | 0.0064 | 0.0083 | 79% |
| Cr–Cl | 2.358 | 2 | 0.0026 | 0.0028 | 0.0034 | 0.0045 | 0.0062 | 0.0080 | 80% |
| Cr–Cl | 2.360 | 2 | 0.0027 | 0.0028 | 0.0035 | 0.0045 | 0.0062 | 0.0081 | 81% |
| Cr–Cl | 2.363 | 2 | 0.0027 | 0.0028 | 0.0036 | 0.0046 | 0.0064 | 0.0083 | 79% |
| Cr–Cl | 2.368 | 2 | 0.0028 | 0.0029 | 0.0037 | 0.0048 | 0.0067 | 0.0087 | 78% |
| Cr–Cl | 2.369 | 2 | 0.0027 | 0.0029 | 0.0036 | 0.0047 | 0.0065 | 0.0085 | 79% |
| Cr–Cl | 2.369 | 2 | 0.0027 | 0.0028 | 0.0036 | 0.0047 | 0.0065 | 0.0084 | 81% |
| Cr–Cl | 2.378 | 2 | 0.0028 | 0.0030 | 0.0038 | 0.0050 | 0.0069 | 0.0090 | 77% |
| Cr–Cl | 2.389 | 2 | 0.0028 | 0.0030 | 0.0039 | 0.0051 | 0.0071 | 0.0092 | 77% |
| Cr–Cl | 2.427 | 2 | 0.0029 | 0.0031 | 0.0041 | 0.0054 | 0.0076 | 0.0100 | 75% |
| Cr–Cl | 2.436 | 2 | 0.0030 | 0.0032 | 0.0043 | 0.0057 | 0.0081 | 0.0105 | 74% |

Where a shell is narrow, a measurement sees its thermal σ² and the static variance of its lengths added together. By kind, and split at any gap of over 0.2 Å, these are:

| Pair | Contacts in the primitive cell | Mean length (Å) | Static variance (Å²) | Thermal σ² at 20 K (Å²) | At 300 K | Range of lengths (Å) | Range of σ² at 300 K |
| --- | --- | --- | --- | --- | --- | --- | --- |
| Na–O | 2 | 2.218 | 0.0000 | 0.0049 | 0.0085 | 2.218 to 2.218 | 0.0085 to 0.0085 |
| Cl–O from 2.83 Å | 2 | 2.832 | 0.0000 | 0.0038 | 0.0060 | 2.832 to 2.832 | 0.0060 to 0.0060 |
| Cl–O from 3.07 Å | 12 | 3.112 | 0.0006 | 0.0052 | 0.0113 | 3.069 to 3.149 | 0.0105 to 0.0124 |
| Cr–O | 4 | 1.841 | 0.0000 | 0.0022 | 0.0026 | 1.837 to 1.845 | 0.0025 to 0.0026 |
| Na–Cl from 2.85 Å | 10 | 2.888 | 0.0049 | 0.0080 | 0.0274 | 2.848 to 3.028 | 0.0227 to 0.0385 |
| Na–Cl from 3.24 Å | 4 | 3.325 | 0.0067 | 0.0107 | 0.0456 | 3.243 to 3.407 | 0.0448 to 0.0464 |
| Cr–Cl | 32 | 2.365 | 0.0010 | 0.0027 | 0.0046 | 2.320 to 2.436 | 0.0039 to 0.0057 |

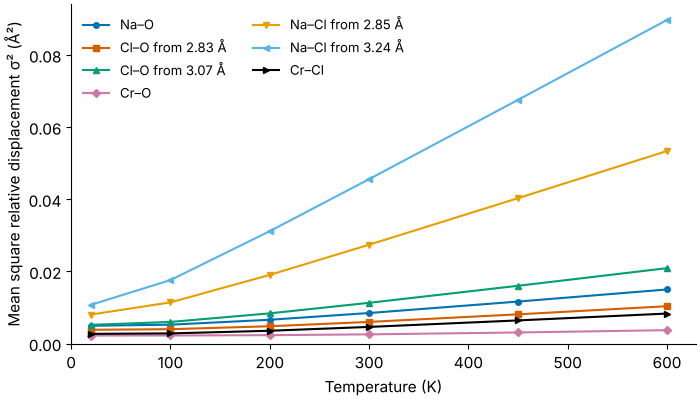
The mean σ² of each kind of near contact in F1. A stiff bond has a small value that rises slowly.

### Pair distribution

Every pair within 13.5 Å adds a Gaussian of variance σ² at its distance. With ρᵢⱼ(r) the pairs of two elements per Å and per atom, each counted from both of its atoms, ρ the atoms per Å³ and w an element's weight, G(r) = Σ wᵢ·wⱼ·ρᵢⱼ(r)/(⟨w⟩²·r) − 4πr·ρ. Here ρ = 1/20.638. For X-rays w is taken as the atomic number, and for neutrons it is the natural element's scattering length in pymatgen's table. At 300 K, in 1/Å²:

| r (Å) | X-rays | neutrons |
| --- | --- | --- |
| 1.20 | −0.73 | −0.73 |
| 1.30 | −0.79 | −0.79 |
| 1.40 | −0.85 | −0.85 |
| 1.50 | −0.91 | −0.91 |
| 1.60 | −0.97 | −0.97 |
| 1.70 | −1.02 | −1.02 |
| 1.80 | −0.48 | −0.73 |
| 1.90 | −0.75 | −0.91 |
| 2.00 | −1.21 | −1.21 |
| 2.10 | −1.23 | −1.22 |
| 2.20 | −0.64 | −0.94 |
| 2.30 | 4.19 | 1.26 |
| 2.40 | 4.90 | 1.53 |
| 2.50 | −0.12 | −0.85 |
| 2.60 | −1.39 | −1.43 |
| 2.70 | −1.37 | −1.33 |
| 2.80 | −1.21 | −1.05 |
| 2.90 | −1.17 | −0.99 |
| 3.00 | −0.59 | −0.50 |
| 3.10 | 0.11 | 1.00 |
| 3.20 | 0.60 | 2.48 |
| 3.30 | 1.23 | 3.35 |
| 3.40 | 1.83 | 3.48 |
| 3.50 | 1.77 | 2.39 |
| 3.60 | 0.68 | 1.24 |
| 3.70 | −0.34 | 0.56 |
| 3.80 | −0.78 | 0.00 |
| 3.90 | −0.93 | −0.60 |
| 4.00 | −0.93 | −1.07 |
| 4.10 | −0.59 | −1.13 |
| 4.20 | 0.07 | −0.69 |
| 4.30 | 0.19 | −0.54 |
| 4.40 | −0.55 | −1.02 |
| 4.50 | −1.22 | −1.31 |
| 4.60 | −1.04 | −0.73 |
| 4.70 | −0.63 | −0.08 |
| 4.80 | −1.04 | −0.96 |
| 4.90 | −1.31 | −1.59 |
| 5.00 | −1.17 | −1.53 |
| 5.10 | −0.71 | −1.32 |
| 5.20 | −0.09 | −1.07 |
| 5.30 | 0.65 | −0.63 |
| 5.40 | 0.87 | −0.22 |
| 5.50 | 0.42 | 0.00 |
| 5.60 | 0.33 | 0.37 |
| 5.70 | 0.93 | 1.12 |
| 5.80 | 1.78 | 2.32 |
| 5.90 | 2.55 | 3.51 |
| 6.00 | 2.44 | 3.45 |
| 6.10 | 1.00 | 1.81 |
| 6.20 | −0.59 | −0.03 |
| 6.30 | −1.32 | −0.95 |
| 6.40 | −1.38 | −1.07 |
| 6.50 | −1.11 | −0.90 |
| 6.60 | −0.66 | −0.68 |
| 6.70 | −0.17 | −0.46 |
| 6.80 | 0.16 | −0.21 |
| 6.90 | 0.33 | 0.14 |
| 7.00 | 0.50 | 0.49 |
| 7.10 | 0.50 | 0.56 |
| 7.20 | 0.39 | 0.30 |
| 7.30 | 0.33 | −0.07 |
| 7.40 | 0.12 | −0.33 |
| 7.50 | −0.44 | −0.57 |
| 7.60 | −0.98 | −0.87 |
| 7.70 | −1.17 | −1.07 |
| 7.80 | −1.14 | −1.17 |
| 7.90 | −0.80 | −1.11 |
| 8.00 | −0.27 | −0.88 |

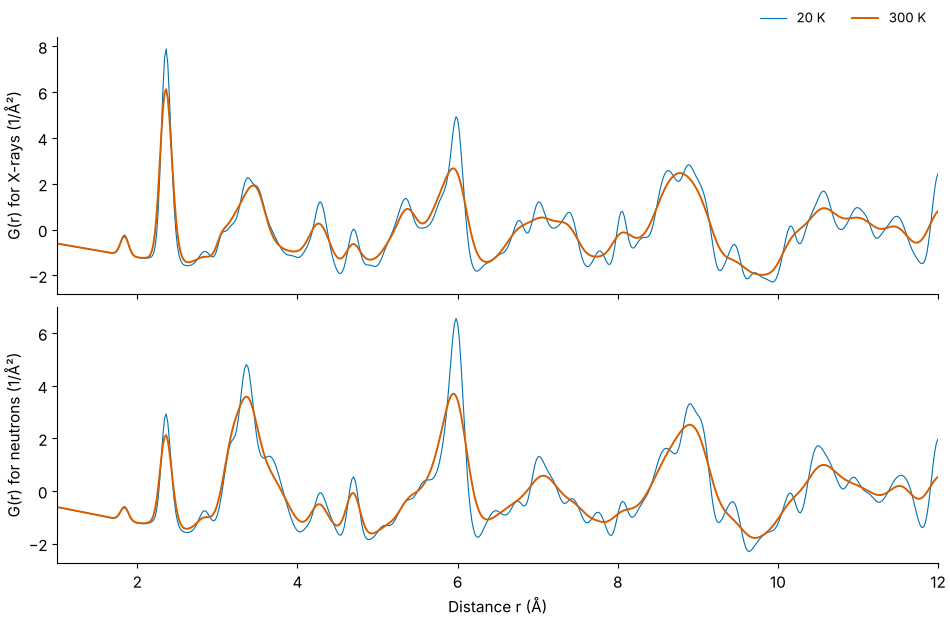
The reduced pair distribution function of F1 at 20 and 300 K, weighted for X-rays and for neutrons. The peaks' widths come from harmonic vibration alone, with no instrument's blur.

### Kinetic energies and isotopes

An atom's kinetic energy K is half of its share of every mode's energy, and its mean force constant is its mass times its mean square angular frequency. K exceeds the classical 3kT/2 by an amount that, when hot, goes as the force constant over the mass, so among one element's sites the stiffest draws the heavy isotopes most. Modes too soft to count elsewhere are given their classical energy here. For a nominal isotope one unit heavier than the element's mean mass m, whether or not it has one, ln β = (K/kT − 3/2)/(m + 1), to first order in the mass. For the first site below at 300 K that is (54.873/25.852 − 1.5)/(16.00 + 1) = 36.62×10⁻³. Between two phases at equilibrium the difference of their 1000 ln β is the vibrational part of the fractionation, per thousand. In the heaviest elements the nucleus's size matters more.

| Element | Atoms | Nearest neighbour (Å) | K at 20 K (meV) | K at 300 K | K at 600 K | Force constant (N/m) | 1000 ln β at 300 K | At 600 K |
| --- | --- | --- | --- | --- | --- | --- | --- | --- |
| O | 2 | 1.837 | 41.922 | 54.873 | 86.345 | 231 | 36.62 | 10.00 |
| Na | 2 | 2.218 | 13.614 | 40.622 | 78.491 | 34 | 2.97 | 0.75 |
| Cl | 2 | 2.378 | 18.327 | 42.093 | 79.246 | 96 | 3.52 | 0.90 |
| Cl | 2 | 2.358 | 19.028 | 42.357 | 79.384 | 103 | 3.80 | 0.97 |
| Cl | 2 | 2.320 | 18.483 | 42.176 | 79.291 | 98 | 3.61 | 0.92 |
| Cl | 2 | 2.333 | 19.510 | 42.550 | 79.485 | 109 | 4.00 | 1.02 |
| Cl | 2 | 2.363 | 18.601 | 42.221 | 79.313 | 99 | 3.65 | 0.93 |
| Cl | 2 | 2.327 | 19.616 | 42.631 | 79.528 | 112 | 4.09 | 1.05 |
| Cl | 2 | 2.354 | 18.624 | 42.227 | 79.318 | 100 | 3.66 | 0.93 |
| Cl | 2 | 2.354 | 18.615 | 42.186 | 79.294 | 98 | 3.62 | 0.92 |
| Cr | 2 | 2.320 | 23.930 | 44.428 | 80.471 | 243 | 4.12 | 1.06 |
| Cr | 2 | 1.845 | 24.504 | 44.922 | 80.767 | 269 | 4.48 | 1.17 |
| Cr | 2 | 1.837 | 24.467 | 44.917 | 80.768 | 269 | 4.48 | 1.17 |

## Limits

As a test, six supercells were drawn from the harmonic phonons' own distribution of displacements, with zero-point motion. This is the rms force that the harmonic constants miss in them, as a share of the whole, at the first of 100, 300 and 600 K where it passes 40%. The test's supercell is smaller than the phonons', and has harmonic constants of its own. A large share need not shift an element's mean frequency much.

| T (K) | All atoms of F1 | O | Na | Cl | Cr |
| --- | --- | --- | --- | --- | --- |
| 600 | 30% | 24% | 53% | 30% | 30% |

The motion is harmonic, so the peaks are symmetric. These values have no error bar of their own. The potential has no spins, so magnetic order, its heat capacity and its coupling to the lattice are left out. For Na in F1 53% of the rms force isn't harmonic at 600 K, so that element's motion is rough from there. No separate long-range electric term is added to the phonons, so the splitting of longitudinal from transverse optical modes is missing at Γ and rough near it. A shell ends at the widest gap in its distances that begins within 1.35 times the shortest. For loose contacts a small change of structure can move that end far, so their counts and means can't be compared between polymorphs. The Cl–O contacts stop at 3.149 Å, and the next is at 3.700 Å.
